# Phonon polaritons: LiLaYGe3Se9Cl, polymorph F1

The nominal charges in LiLaYGe3Se9Cl are Li +1, La +3, Y +3, Ge +4, Se -2 and Cl -1.

## Ordering F1-1 (Pm)

It stands for 84% of the polymorph at 300 K. Its modes are its own, so what follows isn't averaged with other orderings.

The modes are from r²SCAN+rVV10, and the response to a field from r²SCAN, in our DFT code.

Light and a polar vibration of the same frequency mix into a phonon polariton. Its wave vector is k = 2πν√ε(ν), where ε(ν) is ε∞ plus each mode's S/(ν₀² − ν²). The strengths S follow from the Born charges and the modes, and are printed in the log of the infrared spectrum.

With ε∞ of 5.104, 5.429 and 6.238 along x, y and z, and without damping, these give the following. A dash marks a negative permittivity, at which no wave travels. Only the diagonal is used, which is approximate in a crystal of this low symmetry.

| cm⁻¹ | ε xx | ε yy | ε zz | k/2π along x, y, z's fields (cm⁻¹) |
| --- | --- | --- | --- | --- |
| 5.4 | 8.34 | 10.96 | 10.36 | 16 18 17 |
| 10.4 | 8.39 | 11.14 | 10.39 | 30 35 34 |
| 15.4 | 8.49 | 11.51 | 10.43 | 45 52 50 |
| 20.4 | 8.66 | 12.33 | 10.52 | 60 72 66 |
| 25.4 | 8.98 | 15.52 | 10.88 | 76 100 84 |
| 30.4 | 9.74 | 5.53 | 9.24 | 95 72 92 |
| 35.4 | 13.14 | 11.55 | 10.42 | 128 120 114 |
| 40.4 | 5.06 | 7.35 | 10.57 | 91 109 131 |
| 45.4 | 6.25 | 9.84 | 10.85 | 114 142 150 |
| 50.4 | 10.23 | 21.62 | 8.75 | 161 234 149 |
| 55.4 | 6.92 | 10.64 | 10.53 | 146 181 180 |
| 60.4 | 11.31 | 12.46 | 10.69 | 203 213 198 |
| 65.4 | 7.43 | 6.31 | 13.69 | 178 164 242 |
| 70.4 | 6.09 | 6.28 | 12.41 | 174 176 248 |
| 75.4 | 11.08 | 30.88 | 11.10 | 251 419 251 |
| 80.4 | 9.38 | 6.25 | 11.79 | 246 201 276 |
| 85.4 | 6.51 | 10.96 | 10.36 | 218 283 275 |
| 90.4 | 15.12 | 15.82 | 11.14 | 352 360 302 |
| 95.4 | 5.97 | 10.73 | 12.86 | 233 313 342 |
| 100.4 | 7.35 | 6.82 | 12.43 | 272 262 354 |
| 105.4 | 7.92 | 2.44 | 12.69 | 297 164 375 |
| 110.4 | 0.95 | 6.84 | 17.53 | 108 289 462 |
| 115.4 | 9.29 | 11.05 | 11.12 | 352 384 385 |
| 120.4 | 10.38 | 12.20 | 11.53 | 388 421 409 |
| 125.4 | 3.66 | -9.84 | 14.36 | 240 – 475 |
| 130.4 | 7.41 | 0.64 | 19.13 | 355 105 570 |
| 135.4 | 6.17 | 5.80 | 14.07 | 336 326 508 |
| 140.4 | -23.98 | -0.21 | 9.70 | – – 437 |
| 145.4 | 10.26 | 8.31 | 1.38 | 466 419 171 |
| 150.4 | 19.51 | 11.39 | 11.19 | 664 508 503 |
| 155.4 | 1.96 | 19.26 | 15.83 | 217 682 618 |
| 160.4 | 5.12 | 3.95 | 23.09 | 363 319 771 |
| 165.4 | -3.32 | 0.36 | 135.37 | – 99 1924 |
| 170.4 | 2.26 | 2.90 | 1.89 | 256 290 234 |
| 175.4 | 4.34 | 3.04 | 3.35 | 365 306 321 |
| 180.4 | 7.79 | 9.35 | 10.40 | 503 551 582 |
| 185.4 | -6.62 | -40.99 | 16.34 | – – 749 |
| 190.4 | 4.18 | 8.04 | 25.73 | 389 540 966 |
| 195.4 | -5.58 | -34.30 | 135.58 | – – 2275 |
| 200.4 | 1.86 | -0.51 | -34.25 | 273 – – |
| 205.4 | 5.39 | 4.69 | -93.89 | 477 445 – |
| 210.4 | 0.17 | 1.91 | -21.87 | 86 291 – |
| 215.4 | 3.97 | 4.07 | -8.54 | 429 435 – |
| 220.4 | 4.87 | 5.19 | -2.89 | 487 502 – |
| 225.4 | 4.84 | 10.06 | -0.62 | 496 715 – |
| 230.4 | 6.33 | 15.46 | -1.97 | 580 906 – |
| 235.4 | 158.39 | 27.45 | -1.55 | 2963 1233 – |
| 240.4 | 4.63 | 4.27 | 0.13 | 517 497 86 |
| 245.4 | 5.63 | 4.63 | 0.06 | 582 528 58 |
| 250.4 | 6.24 | 6.15 | 1.47 | 626 621 304 |
| 255.4 | 7.14 | 8.30 | 2.18 | 682 736 377 |
| 260.4 | 67.17 | 189.41 | 1.32 | 2134 3584 299 |
| 265.4 | 5.93 | 2.61 | 3.35 | 646 428 485 |
| 270.4 | 7.50 | 4.89 | 3.73 | 740 598 522 |
| 275.4 | 12.65 | 7.15 | 5.20 | 979 737 628 |
| 280.4 | 7.46 | 6.08 | 5.62 | 766 691 665 |
| 285.4 | 10.54 | 8.76 | 3.10 | 926 845 502 |
| 290.4 | -43.58 | -35.53 | 3.92 | – – 575 |
| 295.4 | 18.67 | 27.04 | 4.43 | 1276 1536 622 |
| 300.4 | -9.75 | 6.06 | -136.25 | – 739 – |
| 305.4 | 1.20 | 1.95 | 3.42 | 335 427 564 |
| 310.4 | 3.65 | 6.37 | 4.42 | 593 783 652 |
| 315.4 | 6.90 | -0.73 | 4.24 | 828 – 649 |
| 320.4 | 3.09 | 2.90 | 4.70 | 563 546 694 |
| 325.4 | 0.85 | 7.71 | 5.48 | 301 904 762 |
| 330.4 | 2.23 | -5.06 | 27.83 | 494 – 1743 |
| 335.4 | 6.72 | 0.96 | 3.15 | 869 328 595 |
| 340.4 | 0.74 | 1.98 | 3.95 | 292 478 677 |
| 345.4 | 2.61 | 2.69 | 4.29 | 558 566 715 |
| 350.4 | 3.47 | 3.15 | 4.51 | 653 622 744 |
| 355.4 | 4.59 | 3.55 | 4.70 | 762 670 771 |
| 360.4 | 19.36 | 5.70 | 4.92 | 1586 861 799 |
| 365.4 | 1.34 | 3.49 | 5.29 | 422 683 840 |
| 370.4 | 2.57 | 3.80 | 8.03 | 594 722 1049 |
| 375.4 | 3.03 | 3.99 | 3.80 | 653 750 732 |
| 380.4 | 3.29 | 4.14 | 4.44 | 690 774 801 |
| 385.4 | 3.48 | 4.28 | 4.65 | 719 797 831 |
| 390.4 | 3.63 | 4.41 | 4.78 | 744 820 853 |
| 395.4 | 3.75 | 4.55 | 4.87 | 765 843 873 |
| 400.4 | 3.85 | 4.70 | 4.94 | 785 868 890 |
| 405.4 | 3.94 | 4.89 | 5.00 | 805 896 907 |
| 410.4 | 4.03 | 5.15 | 5.06 | 824 932 923 |
| 415.4 | 4.13 | 5.62 | 5.11 | 844 985 939 |
| 420.4 | 4.29 | 6.89 | 5.15 | 871 1104 954 |
| 425.4 | 16.52 | 144.67 | 5.19 | 1729 5117 969 |
| 430.4 | 3.94 | 1.93 | 5.23 | 854 598 984 |
| 435.4 | 4.10 | 3.26 | 5.26 | 881 786 999 |
| 440.4 | 4.17 | 3.72 | 5.29 | 900 850 1013 |
| 445.4 | 4.23 | 3.97 | 5.32 | 916 887 1028 |
| 450.4 | 4.27 | 4.12 | 5.35 | 931 914 1042 |
| 455.4 | 4.31 | 4.23 | 5.38 | 945 937 1056 |
| 460.4 | 4.34 | 4.32 | 5.40 | 959 957 1070 |
| 465.4 | 4.37 | 4.39 | 5.43 | 973 975 1084 |
| 470.4 | 4.40 | 4.45 | 5.45 | 987 992 1098 |
| 475.4 | 4.42 | 4.50 | 5.47 | 1000 1008 1112 |
| 480.4 | 4.45 | 4.54 | 5.49 | 1013 1024 1126 |
| 485.4 | 4.47 | 4.58 | 5.51 | 1026 1039 1140 |
| 490.4 | 4.49 | 4.62 | 5.53 | 1039 1054 1153 |
| 495.4 | 4.51 | 4.65 | 5.55 | 1052 1068 1167 |
| 500.4 | 4.53 | 4.68 | 5.57 | 1065 1082 1180 |
| 505.4 | 4.55 | 4.70 | 5.58 | 1078 1096 1194 |
| 510.4 | 4.56 | 4.73 | 5.60 | 1090 1110 1208 |
| 515.4 | 4.58 | 4.75 | 5.61 | 1103 1124 1221 |
| 520.4 | 4.59 | 4.77 | 5.63 | 1115 1137 1235 |
| 525.4 | 4.61 | 4.79 | 5.64 | 1128 1150 1248 |
| 530.4 | 4.62 | 4.81 | 5.66 | 1140 1164 1261 |
| 535.4 | 4.63 | 4.83 | 5.67 | 1152 1177 1275 |

Where some of the whole tensor's principal values are negative and others positive the crystal is hyperbolic, and guides light on cones. These are the ranges over which the number of negative values stays the same, leaving out those narrower than 3 cm⁻¹:

| From (cm⁻¹) | To (cm⁻¹) | Signs |
| --- | --- | --- |
| 211 | 222 | one principal value negative |
| 227 | 231 | one principal value negative |
| 232 | 235 | one principal value negative |
| 261 | 264 | one principal value negative |
| 296 | 300 | one principal value negative |
| 426 | 429 | one principal value negative |

A flat face binds a surface polariton near where ε rises through −1, and a small sphere resonates where it rises through −2. Taking each axis as if it were isotropic, and leaving out crossings that lie within 1 cm⁻¹ of a mode with strength along that axis:

| Axis | ε = −1 (cm⁻¹) | ε = −2 (cm⁻¹) |
| --- | --- | --- |
| x | 155, 159, 166, 291, 319, 324, 339, 363 | 155, 159, 166, 291, 319, 324, 339, 363 |
| y | 29, 77, 165, 200, 263, 291, 304, 315, 318, 332, 428 | 165, 263, 291, 304, 315, 332, 427 |
| z | 170, 172, 204, 222, 225, 237, 332 | 204, 221, 225, 230, 235 |

With a break of under 0.5 cm⁻¹ taken as none, the widest band in which ε is under −1 is 298.0–303.6 cm⁻¹ along x, 328.3–332.5 cm⁻¹ along y and 206.9–221.7 cm⁻¹ along z. Such a band can end within 1 cm⁻¹ of a mode, and so at a crossing that the table leaves out.

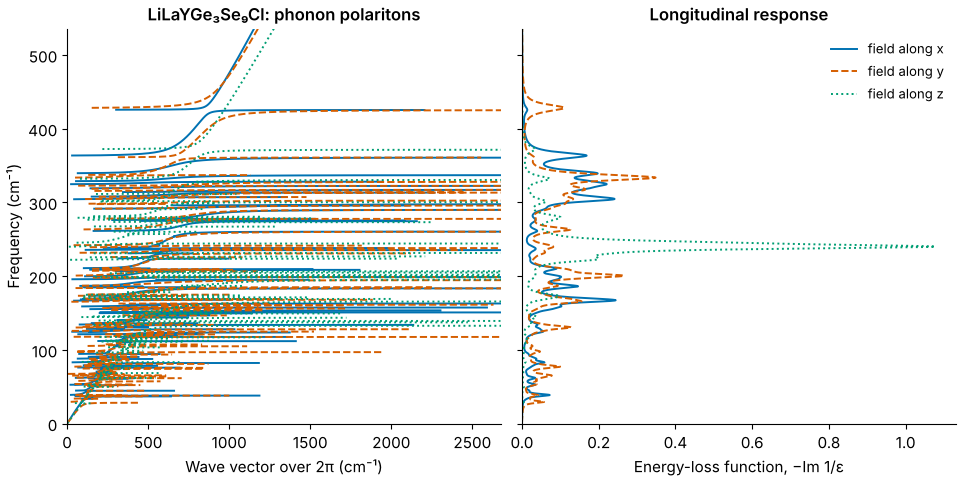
Left: the dispersion of light in ordering F1-1 (Pm), without damping, for a field along each Cartesian axis. No wave travels where a curve is missing. Right: the energy-loss function with the assumed widths, which peaks at the longitudinal frequencies.

The widest ranges over which it is hyperbolic without a break, on a grid with steps of 0.09 cm⁻¹, are 227–240, 211–222 and 296–305 cm⁻¹.

## Ordering F1-4 (P1)

It stands for 15% of the polymorph at 300 K. Its modes are its own, so what follows isn't averaged with other orderings.

The modes are from r²SCAN+rVV10, and the response to a field from r²SCAN, in our DFT code.

Light and a polar vibration of the same frequency mix into a phonon polariton. Its wave vector is k = 2πν√ε(ν), where ε(ν) is ε∞ plus each mode's S/(ν₀² − ν²). The strengths S follow from the Born charges and the modes, and are printed in the log of the infrared spectrum.

With ε∞ of 5.102, 5.466 and 6.247 along x, y and z, and without damping, these give the following. A dash marks a negative permittivity, at which no wave travels. Only the diagonal is used, which is approximate in a crystal of this low symmetry.

| cm⁻¹ | ε xx | ε yy | ε zz | k/2π along x, y, z's fields (cm⁻¹) |
| --- | --- | --- | --- | --- |
| 5.4 | 9.11 | 10.99 | 10.40 | 16 18 17 |
| 10.4 | 9.25 | 11.18 | 10.43 | 32 35 34 |
| 15.4 | 9.56 | 11.58 | 10.47 | 48 52 50 |
| 20.4 | 10.24 | 12.48 | 10.57 | 65 72 66 |
| 25.4 | 13.02 | 16.62 | 11.02 | 92 104 84 |
| 30.4 | -4.74 | -34.26 | 5.71 | – – 73 |
| 35.4 | 3.94 | 9.45 | 10.44 | 70 109 114 |
| 40.4 | 8.67 | 11.75 | 10.60 | 119 138 132 |
| 45.4 | 7.38 | 12.48 | 11.06 | 123 160 151 |
| 50.4 | 6.45 | 11.13 | 10.65 | 128 168 164 |
| 55.4 | 7.15 | 8.92 | 10.78 | 148 165 182 |
| 60.4 | 6.85 | -12.04 | 5.33 | 158 – 139 |
| 65.4 | 6.91 | -2.48 | 9.14 | 172 – 198 |
| 70.4 | 9.03 | 14.41 | 10.67 | 212 267 230 |
| 75.4 | 5.23 | 1.98 | 11.96 | 172 106 261 |
| 80.4 | 9.70 | 6.52 | 11.39 | 250 205 271 |
| 85.4 | 6.48 | 8.15 | 10.92 | 217 244 282 |
| 90.4 | 2.62 | 3.92 | 10.35 | 146 179 291 |
| 95.4 | 6.81 | 56.17 | 12.90 | 249 715 343 |
| 100.4 | 7.46 | 7.45 | 11.21 | 274 274 336 |
| 105.4 | 6.56 | -1.84 | 10.24 | 270 – 337 |
| 110.4 | 9.34 | 8.31 | 3.93 | 337 318 219 |
| 115.4 | 8.80 | 10.69 | 12.20 | 342 377 403 |
| 120.4 | -0.70 | 13.52 | 12.18 | – 443 420 |
| 125.4 | 86.06 | 358.13 | 13.92 | 1163 2373 468 |
| 130.4 | 7.24 | -0.79 | 15.78 | 351 – 518 |
| 135.4 | -1.58 | 7.58 | 19.59 | – 373 599 |
| 140.4 | 9.75 | 7.04 | 34.10 | 438 372 820 |
| 145.4 | 9.32 | 9.47 | 74.60 | 444 447 1256 |
| 150.4 | 16.22 | 18.52 | 50.14 | 606 647 1065 |
| 155.4 | 17.51 | 12.56 | 90.42 | 650 551 1478 |
| 160.4 | 26.05 | 3.12 | 11.31 | 819 283 539 |
| 165.4 | -1.26 | 0.58 | 15.11 | – 126 643 |
| 170.4 | 2.45 | -4.85 | 4.80 | 267 – 373 |
| 175.4 | 3.70 | 5.78 | 11.30 | 338 422 590 |
| 180.4 | 2.40 | 10.34 | 16.91 | 280 580 742 |
| 185.4 | 2.37 | -22.28 | 8.56 | 285 – 543 |
| 190.4 | 3.27 | 9.90 | 31.78 | 344 599 1073 |
| 195.4 | 8.61 | 4.07 | 34.30 | 573 394 1144 |
| 200.4 | -0.30 | 0.93 | 20.55 | – 194 908 |
| 205.4 | 4.97 | -0.17 | -31.23 | 458 – – |
| 210.4 | 1.11 | 3.32 | -22.40 | 222 383 – |
| 215.4 | 4.31 | 4.86 | -7.63 | 447 475 – |
| 220.4 | 5.21 | 5.45 | 0.31 | 503 515 123 |
| 225.4 | 5.17 | 8.49 | 4.79 | 513 657 493 |
| 230.4 | 5.84 | 6.58 | -13.89 | 557 591 – |
| 235.4 | 3.74 | 8.13 | -1.33 | 455 671 – |
| 240.4 | 4.70 | 7.45 | -0.36 | 521 656 – |
| 245.4 | 5.68 | 5.73 | 0.71 | 585 587 206 |
| 250.4 | 7.77 | 11.78 | 1.60 | 698 859 316 |
| 255.4 | 3.91 | -1.16 | 2.11 | 505 – 371 |
| 260.4 | 5.61 | 3.39 | 2.12 | 617 479 379 |
| 265.4 | 6.45 | 4.83 | 3.27 | 674 583 480 |
| 270.4 | 7.52 | 5.78 | 3.79 | 742 650 527 |
| 275.4 | -56.87 | 5.26 | 3.38 | – 631 506 |
| 280.4 | 6.88 | 6.56 | 6.34 | 735 718 706 |
| 285.4 | 9.15 | 9.60 | 3.57 | 863 884 539 |
| 290.4 | -30.52 | -73.87 | 4.99 | – – 649 |
| 295.4 | -47.82 | -215.40 | 5.71 | – – 706 |
| 300.4 | 14.29 | 4.79 | 2.95 | 1136 658 516 |
| 305.4 | 2.14 | 3.27 | 3.78 | 447 552 594 |
| 310.4 | 3.94 | 8.44 | 4.92 | 616 902 689 |
| 315.4 | -8.49 | -3.40 | 4.15 | – – 643 |
| 320.4 | 4.86 | 4.32 | 4.78 | 706 666 701 |
| 325.4 | 1.97 | 1.28 | 5.84 | 457 368 787 |
| 330.4 | 3.74 | -3.06 | 2.11 | 639 – 480 |
| 335.4 | -0.35 | 1.29 | 3.76 | – 380 650 |
| 340.4 | 2.14 | 2.36 | 4.16 | 498 522 694 |
| 345.4 | 3.03 | 2.94 | 4.39 | 601 593 724 |
| 350.4 | 3.82 | 3.38 | 4.57 | 685 644 749 |
| 355.4 | 5.52 | 3.90 | 4.74 | 835 702 774 |
| 360.4 | -4.08 | 2.39 | 4.90 | – 557 798 |
| 365.4 | 1.93 | 3.60 | 5.20 | 508 693 833 |
| 370.4 | 2.73 | 3.89 | 6.34 | 612 730 932 |
| 375.4 | 3.09 | 4.02 | 3.43 | 660 753 695 |
| 380.4 | 3.33 | 4.19 | 4.41 | 694 779 799 |
| 385.4 | 3.50 | 4.33 | 4.66 | 721 802 832 |
| 390.4 | 3.64 | 4.46 | 4.79 | 744 824 855 |
| 395.4 | 3.75 | 4.59 | 4.89 | 766 847 874 |
| 400.4 | 3.84 | 4.74 | 4.96 | 785 872 892 |
| 405.4 | 3.93 | 4.92 | 5.02 | 804 899 908 |
| 410.4 | 4.01 | 5.16 | 5.07 | 822 932 924 |
| 415.4 | 4.10 | 5.57 | 5.12 | 841 981 940 |
| 420.4 | 4.22 | 6.58 | 5.16 | 864 1078 955 |
| 425.4 | 4.98 | 16.84 | 5.21 | 949 1746 971 |
| 430.4 | 3.94 | 1.32 | 5.24 | 855 494 985 |
| 435.4 | 4.11 | 3.15 | 5.27 | 883 773 1000 |
| 440.4 | 4.18 | 3.70 | 5.31 | 901 847 1014 |
| 445.4 | 4.23 | 3.97 | 5.34 | 916 887 1029 |
| 450.4 | 4.27 | 4.14 | 5.36 | 931 916 1043 |
| 455.4 | 4.31 | 4.26 | 5.39 | 946 940 1057 |
| 460.4 | 4.34 | 4.35 | 5.41 | 959 960 1071 |
| 465.4 | 4.37 | 4.42 | 5.44 | 973 979 1085 |
| 470.4 | 4.40 | 4.48 | 5.46 | 987 996 1099 |
| 475.4 | 4.42 | 4.53 | 5.48 | 1000 1012 1113 |
| 480.4 | 4.45 | 4.58 | 5.50 | 1013 1028 1127 |
| 485.4 | 4.47 | 4.62 | 5.52 | 1026 1043 1141 |
| 490.4 | 4.49 | 4.65 | 5.54 | 1039 1058 1154 |
| 495.4 | 4.51 | 4.69 | 5.56 | 1052 1072 1168 |
| 500.4 | 4.53 | 4.71 | 5.58 | 1065 1087 1182 |
| 505.4 | 4.54 | 4.74 | 5.59 | 1077 1101 1195 |
| 510.4 | 4.56 | 4.77 | 5.61 | 1090 1114 1209 |
| 515.4 | 4.58 | 4.79 | 5.62 | 1102 1128 1222 |
| 520.4 | 4.59 | 4.81 | 5.64 | 1115 1141 1236 |
| 525.4 | 4.60 | 4.83 | 5.65 | 1127 1155 1249 |
| 530.4 | 4.62 | 4.85 | 5.67 | 1140 1168 1262 |
| 535.4 | 4.63 | 4.87 | 5.68 | 1152 1181 1276 |

Where some of the whole tensor's principal values are negative and others positive the crystal is hyperbolic, and guides light on cones. These are the ranges over which the number of negative values stays the same, leaving out those narrower than 3 cm⁻¹:

| From (cm⁻¹) | To (cm⁻¹) | Signs |
| --- | --- | --- |
| 156 | 160 | one principal value negative |
| 210 | 216 | one principal value negative |
| 216 | 220 | one principal value negative |
| 239 | 243 | one principal value negative |
| 253 | 257 | one principal value negative |
| 329 | 333 | one principal value negative |
| 333 | 336 | one principal value negative |

A flat face binds a surface polariton near where ε rises through −1, and a small sphere resonates where it rises through −2. Taking each axis as if it were isotropic, and leaving out crossings that lie within 1 cm⁻¹ of a mode with strength along that axis:

| Axis | ε = −1 (cm⁻¹) | ε = −2 (cm⁻¹) |
| --- | --- | --- |
| x | 127, 304, 317, 323, 335, 361 | 127, 304, 317, 335, 361 |
| y | 255, 303, 316, 332, 429 | 255, 303, 331, 428 |
| z | 203, 220, 228, 236, 239 | 203, 220, 228 |

With a break of under 0.5 cm⁻¹ taken as none, the widest band in which ε is under −1 is 300.8–304.1 cm⁻¹ along x, 327.9–331.6 cm⁻¹ along y and 207.0–220.0 cm⁻¹ along z. Such a band can end within 1 cm⁻¹ of a mode, and so at a crossing that the table leaves out.

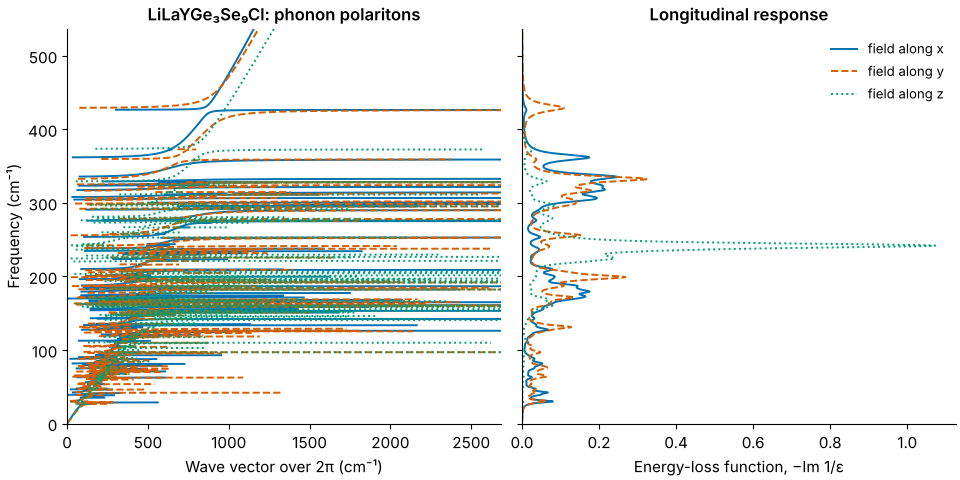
Left: the dispersion of light in ordering F1-4 (P1), without damping, for a field along each Cartesian axis. No wave travels where a curve is missing. Right: the energy-loss function with the assumed widths, which peaks at the longitudinal frequencies.

The widest ranges over which it is hyperbolic without a break, on a grid with steps of 0.09 cm⁻¹, are 207–220, 230–236 and 237–243 cm⁻¹.
